# Adsorption of small molecules: Si3Ge3C10Se2S2N20F20, polymorph S2

The nominal charges in Si3Ge3C10Se2S2N20F20 are Si +4, Ge +4, C +4, Se +4, S +4, N -3 and F -1.

## Set-up

The slabs are cut from polymorph S2, as DFT relaxed it. Its indices are those of the surface energies.

The adsorption energy is E = E_both − E_slab − E_molecule, which is negative where the molecule binds. It bears on how the crystal takes to air, and on its use as a sensor or a catalyst.

The face is (0 1 −1), on its best cut. It is the upper side of the (0 1 −1) slab, whose other side differs and isn't searched. It is in a slab of 120 atoms whose surface cell is 6.45 by 20.44 Å at 84.1°, with one molecule in it. The sites are searched in PET-MAD, an open machine-learned potential trained on r²SCAN, with the D3 dispersion correction added. In each try the molecule is turned at random, lowered at a random place until it touches, and relaxed together with 17 of the slab's atoms. Those over 4 Å under the top are held. Water is also started split, as OH and H. A molecule counts as split if its own bonds have changed. After each try the molecule is taken away and the face relaxed again. If that lies over 0.05 eV under the clean face, the molecule has also set off a change of the face, and E_slab is the changed face's energy. A try doesn't count if it gains over 6 eV, if it only swaps an H with the slab, or if the molecule or a piece of it ends over 4.5 Å from the slab.

## The search

PET-MAD returned −878.6303 eV for the clean slab, and the following for the molecules alone.

| Molecule | Energy (eV) | Bonds (Å) |
| --- | --- | --- |
| H₂O | −15.3019 | O–H 0.96, O–H 0.96 |
| CO₂ | −24.7570 | C–O 1.16, C–O 1.16 |
| CO | −16.0395 | O–C 1.13 |
| NH₃ | −20.7768 | N–H 1.01, N–H 1.01, N–H 1.01 |

### H₂O

The contacts are the shortest distance from each of the molecule's elements to the slab, and name the molecule's atom first. The height is its mean above the face's outermost atom.

| Started | Ended | Energy (eV) | E_slab (eV) | Adsorption energy (eV) | Its bonds (Å) | Closest contacts (Å) | Height (Å) | Face's largest move (Å) | Counts |
| --- | --- | --- | --- | --- | --- | --- | --- | --- | --- |
| whole | whole | −894.2503 | −878.6303 | −0.318 | O–H 0.96, O–H 0.96 | H–F 2.35, O–N 3.03 | −2.21 | 0.23 | yes |
| split | whole | −894.2499 | −878.6303 | −0.318 | O–H 0.96, O–H 0.96 | H–F 2.37, O–N 3.03 | −2.20 | 0.25 | yes |
| whole | whole | −894.2496 | −878.6303 | −0.317 | O–H 0.96, O–H 0.96 | H–F 2.31, O–F 3.05 | −2.17 | 0.26 | yes |
| split | whole | −894.2451 | −878.6303 | −0.313 | O–H 0.96, O–H 0.96 | H–F 2.07, O–F 2.86 | −2.01 | 0.30 | yes, though still falling |
| whole | whole | −894.2362 | −878.6303 | −0.304 | O–H 0.96, O–H 0.96 | H–F 1.97, O–F 2.90 | −2.09 | 0.76 | yes |
| whole | whole | −894.2357 | −878.6303 | −0.303 | O–H 0.96, O–H 0.96 | H–F 1.96, O–F 2.88 | −2.13 | 0.75 | yes |
| split | whole | −894.2300 | −878.6303 | −0.298 | O–H 0.96, O–H 0.96 | H–F 2.16, O–F 2.89 | −1.85 | 1.06 | yes |
| whole | whole | −894.2122 | −878.6303 | −0.280 | O–H 0.96, O–H 0.96 | H–F 2.03, O–F 2.95 | −1.77 | 0.22 | yes |
| whole | whole | −894.1473 | −878.6303 | −0.215 | O–H 0.96, O–H 0.96 | H–N 2.63, O–N 3.13 | −1.08 | 0.34 | yes |
| split | whole | −894.1167 | −878.6303 | −0.184 | O–H 0.96, O–H 0.96 | H–F 2.28, O–F 3.17 | −0.32 | 1.15 | yes |
| whole | whole | −894.0649 | −878.6303 | −0.133 | O–H 0.96, O–H 0.96 | H–C 2.49, O–C 3.34 | 0.31 | 0.32 | yes |
| whole | whole | −894.0521 | −878.6303 | −0.120 | O–H 0.96, O–H 0.96 | H–N 3.13, O–N 3.22 | −0.01 | 0.50 | yes |
| whole | whole | −894.0440 | −878.6303 | −0.112 | O–H 0.96, O–H 0.96 | H–N 2.28, O–N 3.09 | −0.08 | 0.61 | yes |
| whole | whole | −894.0324 | −878.6303 | −0.100 | O–H 0.96, O–H 0.96 | H–N 2.73, O–N 3.09 | 0.69 | 0.37 | yes |
| whole | whole | −894.0227 | −878.6303 | −0.090 | O–H 0.96, O–H 0.96 | H–N 2.40, O–N 3.31 | 1.01 | 0.23 | yes |
| whole | whole | −894.0140 | −878.6303 | −0.082 | O–H 0.96, O–H 0.96 | H–N 2.82, O–N 3.52 | 0.90 | 0.22 | yes |
| whole | whole | −893.9993 | −878.6303 | −0.067 | O–H 0.96, O–H 0.96 | H–N 3.03, O–N 3.54 | 0.58 | 0.19 | yes |
| whole | whole | −893.9965 | −878.6303 | −0.064 | O–H 0.96, O–H 0.96 | H–S 2.69, O–S 3.62 | 1.26 | 0.19 | yes |
| split | whole | −893.9692 | −878.6303 | −0.037 | O–H 0.96, O–H 0.97 | H–N 2.59, O–N 3.05 | −1.38 | 1.17 | yes, though still falling |
| split | split | −892.6504 | −878.6303 | 1.282 | O–H 0.97 | H–S 1.35, O–C 1.35 | −1.45 | 0.96 | yes |
| split | split | −892.2157 | −878.6303 | 1.717 | O–H 0.97 | H–C 1.10, O–S 1.65 | −1.78 | 0.36 | yes |
| split | split | −891.9783 | −878.6303 | 1.954 | O–H 0.97 | H–C 1.10, O–C 1.54 | −2.71 | 1.81 | yes |
| split | split | −891.4548 | −878.6303 | 2.477 | O–H 0.98 | H–N 1.02, O–N 1.36 | −2.22 | 0.97 | yes |
| split | split | −891.4343 | −878.6303 | 2.498 | O–H 0.97 | H–S 1.34, O–S 1.82 | −1.55 | 1.34 | yes |
| split | split | −891.4256 | −878.6303 | 2.507 | O–H 0.97 | H–Se 1.47, O–Se 2.15 | −5.35 | 2.57 | yes |
| split | split | −891.1523 | −878.6303 | 2.780 | O–H 0.98 | H–N 1.04, O–N 1.39 | −1.41 | 0.74 | yes |
| split | split | −890.7565 | −878.6303 | 3.176 | O–H 0.97 | H–N 1.04, O–N 1.75 | −3.06 | 1.74 | yes |
| split | split | −890.6304 | −878.6303 | 3.302 | O–H 0.96 | H–S 1.37, O–C 1.65 | −1.78 | 0.74 | yes |

### CO₂

| Started | Ended | Energy (eV) | E_slab (eV) | Adsorption energy (eV) | Its bonds (Å) | Closest contacts (Å) | Height (Å) | Face's largest move (Å) | Counts |
| --- | --- | --- | --- | --- | --- | --- | --- | --- | --- |
| whole | whole | −903.8116 | −878.6303 | −0.424 | C–O 1.16, C–O 1.16 | C–F 2.73, O–F 2.93 | −1.85 | 0.89 | yes |
| whole | whole | −903.8024 | −878.6303 | −0.415 | C–O 1.16, C–O 1.16 | C–F 2.77, O–F 2.98 | −1.73 | 0.31 | yes |
| whole | whole | −903.7743 | −878.6303 | −0.387 | C–O 1.16, C–O 1.16 | C–N 3.09, O–N 3.14 | −1.20 | 0.23 | yes |
| whole | whole | −903.7492 | −878.6303 | −0.362 | C–O 1.16, C–O 1.16 | O–C 3.08, C–N 3.43 | −1.24 | 0.35 | yes |
| whole | whole | −903.7220 | −878.6303 | −0.335 | C–O 1.16, C–O 1.16 | O–N 3.13, C–C 3.37 | −0.17 | 0.18 | yes |
| whole | whole | −903.7151 | −878.6303 | −0.328 | C–O 1.16, C–O 1.16 | O–F 2.94, C–N 3.22 | −0.90 | 0.37 | yes |
| whole | whole | −903.6715 | −878.6303 | −0.284 | C–O 1.16, C–O 1.16 | C–C 3.37, O–C 3.37 | 0.42 | 0.29 | yes |
| whole | whole | −903.6632 | −878.6303 | −0.276 | C–O 1.16, C–O 1.16 | O–N 3.22, C–N 3.39 | 0.47 | 0.27 | yes |
| whole | whole | −903.6621 | −878.6303 | −0.275 | C–O 1.16, C–O 1.16 | C–N 3.14, O–N 3.27 | 1.48 | 0.30 | yes |
| whole | whole | −903.6569 | −878.6303 | −0.270 | C–O 1.16, C–O 1.16 | C–N 3.21, O–N 3.21 | 0.97 | 0.31 | yes |
| whole | whole | −903.6551 | −878.6303 | −0.268 | C–O 1.16, C–O 1.16 | O–N 3.19, C–N 3.24 | 1.16 | 0.37 | yes |
| whole | whole | −903.6336 | −878.6303 | −0.246 | C–O 1.16, C–O 1.16 | O–N 3.15, C–N 3.23 | 1.47 | 0.53 | yes |
| whole | whole | −903.6128 | −878.6303 | −0.225 | C–O 1.16, C–O 1.16 | C–S 3.57, O–S 3.64 | 1.48 | 0.20 | yes |
| whole | whole | −903.6011 | −878.6303 | −0.214 | C–O 1.16, C–O 1.16 | O–N 3.05, C–N 3.40 | 0.44 | 0.56 | yes |

### CO

| Started | Ended | Energy (eV) | E_slab (eV) | Adsorption energy (eV) | Its bonds (Å) | Closest contacts (Å) | Height (Å) | Face's largest move (Å) | Counts |
| --- | --- | --- | --- | --- | --- | --- | --- | --- | --- |
| whole | whole | −894.8612 | −878.6303 | −0.191 | O–C 1.12 | C–F 2.99, O–F 3.07 | −1.44 | 0.64 | yes |
| whole | whole | −894.8596 | −878.6303 | −0.190 | O–C 1.13 | O–N 3.23, C–N 3.47 | −1.22 | 0.43 | yes |
| whole | whole | −894.8547 | −878.6303 | −0.185 | O–C 1.13 | C–F 3.09, O–F 3.15 | −1.29 | 0.36 | yes |
| whole | whole | −894.8411 | −878.6303 | −0.171 | O–C 1.13 | C–C 3.60, O–C 3.81 | 0.11 | 0.17 | yes |
| whole | whole | −894.8247 | −878.6303 | −0.155 | O–C 1.13 | C–N 3.39, O–N 3.68 | −1.00 | 0.30 | yes |
| whole | whole | −894.8219 | −878.6303 | −0.152 | O–C 1.13 | C–F 3.41, O–F 3.82 | 0.57 | 0.25 | yes |
| whole | whole | −894.8015 | −878.6303 | −0.132 | O–C 1.13 | C–C 3.51, O–C 3.72 | 0.71 | 0.18 | yes |
| whole | whole | −894.7999 | −878.6303 | −0.130 | O–C 1.13 | C–N 3.51, O–N 3.89 | 1.18 | 0.34 | yes |
| whole | whole | −894.7920 | −878.6303 | −0.122 | O–C 1.13 | C–N 3.34, O–N 3.45 | −0.11 | 0.29 | yes |
| whole | whole | −894.7860 | −878.6303 | −0.116 | O–C 1.13 | C–N 3.64, O–N 3.64 | 1.33 | 0.30 | yes |
| whole | whole | −894.7857 | −878.6303 | −0.116 | O–C 1.13 | C–S 4.04, O–S 4.57 | 1.83 | 0.25 | yes |
| whole | whole | −894.7796 | −878.6303 | −0.110 | O–C 1.13 | C–N 3.70, O–N 4.02 | 2.02 | 0.25 | yes |
| whole | whole | −894.7664 | −878.6303 | −0.097 | O–C 1.13 | C–N 3.39, O–N 3.55 | 1.22 | 0.33 | yes |
| whole | whole | −894.7640 | −878.6303 | −0.094 | O–C 1.13 | O–N 3.37, C–N 3.39 | −0.26 | 0.46 | yes |

### NH₃

| Started | Ended | Energy (eV) | E_slab (eV) | Adsorption energy (eV) | Its bonds (Å) | Closest contacts (Å) | Height (Å) | Face's largest move (Å) | Counts |
| --- | --- | --- | --- | --- | --- | --- | --- | --- | --- |
| whole | whole | −899.7068 | −878.6303 | −0.300 | N–H 1.01, N–H 1.01, N–H 1.01 | H–F 2.57, N–N 3.21 | −1.77 | 0.37 | yes |
| whole | whole | −899.6622 | −878.6303 | −0.255 | N–H 1.01, N–H 1.01, N–H 1.01 | H–F 2.37, N–F 2.97 | −1.59 | 0.62 | yes |
| whole | whole | −899.6590 | −878.6303 | −0.252 | N–H 1.01, N–H 1.01, N–H 1.01 | H–F 2.21, N–F 3.17 | −1.21 | 0.22 | yes |
| whole | whole | −899.6132 | −878.6303 | −0.206 | N–H 1.01, N–H 1.01, N–H 1.01 | H–F 2.26, N–F 3.24 | −1.27 | 0.41 | yes |
| whole | whole | −899.6079 | −878.6303 | −0.201 | N–H 1.01, N–H 1.01, N–H 1.01 | H–N 2.61, N–N 3.25 | −1.52 | 0.75 | yes |
| whole | whole | −899.5409 | −878.6303 | −0.134 | N–H 1.01, N–H 1.01, N–H 1.01 | H–C 2.87, N–C 3.34 | 0.52 | 0.38 | yes |
| whole | whole | −899.5341 | −878.6303 | −0.127 | N–H 1.01, N–H 1.01, N–H 1.01 | H–C 2.98, N–C 3.60 | 0.07 | 0.21 | yes |
| whole | whole | −899.5333 | −878.6303 | −0.126 | N–H 1.01, N–H 1.01, N–H 1.01 | H–N 3.03, N–N 3.27 | 0.03 | 0.60 | yes |
| whole | whole | −899.4752 | −878.6303 | −0.068 | N–H 1.01, N–H 1.01, N–H 1.01 | H–N 3.06, N–N 3.43 | 0.82 | 0.29 | yes |
| whole | whole | −899.4722 | −878.6303 | −0.065 | N–H 1.01, N–H 1.01, N–H 1.01 | H–N 3.20, N–N 3.96 | 1.67 | 0.23 | yes |
| whole | whole | −899.4677 | −878.6303 | −0.061 | N–H 1.01, N–H 1.01, N–H 1.01 | N–N 3.55, H–N 3.71 | 1.97 | 0.43 | yes |
| whole | whole | −899.4658 | −878.6303 | −0.059 | N–H 1.01, N–H 1.01, N–H 1.01 | N–N 3.34, H–N 3.45 | 1.09 | 0.55 | yes |
| whole | whole | −899.4504 | −878.6303 | −0.043 | N–H 1.01, N–H 1.01, N–H 1.01 | H–S 3.05, N–S 3.94 | 1.71 | 0.31 | yes |
| whole | whole | −899.4374 | −878.6303 | −0.030 | N–H 1.01, N–H 1.01, N–H 1.01 | H–S 3.28, N–S 3.71 | 1.64 | 0.27 | yes |

For the most strongly bound try, CO₂, E = −903.8116 − (−878.6303) − (−24.7570) = −0.424 eV. The whole search took 17 minutes on a machine with 60 CPU cores.

## Result

| Molecule | PET-MAD (eV) | Closest contacts (Å) |
| --- | --- | --- |
| CO₂ | −0.42 | C–F 2.73, O–F 2.93 |
| H₂O | −0.32 | H–F 2.35, O–N 3.03 |
| NH₃ | −0.30 | H–F 2.57, N–N 3.21 |
| CO | −0.19 | C–F 2.99, O–F 3.07 |
| H₂O, split | 1.28 | H–S 1.35, O–C 1.35 |

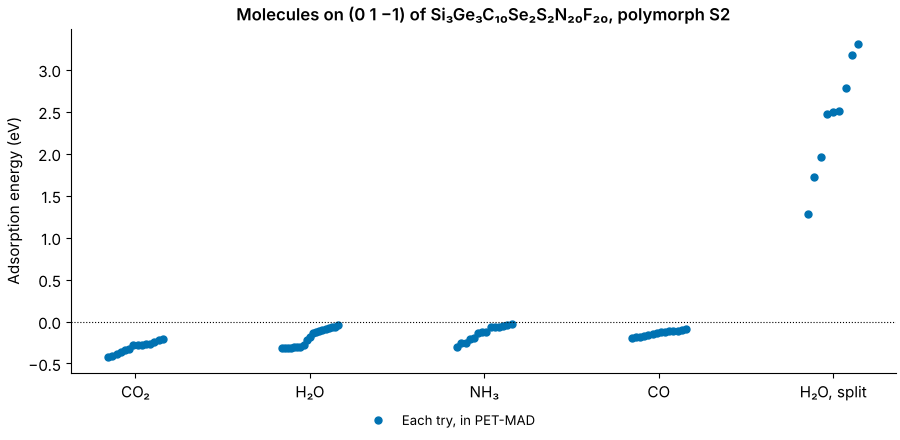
The adsorption energy at the end of each try that counts. Below zero the molecule is bound.

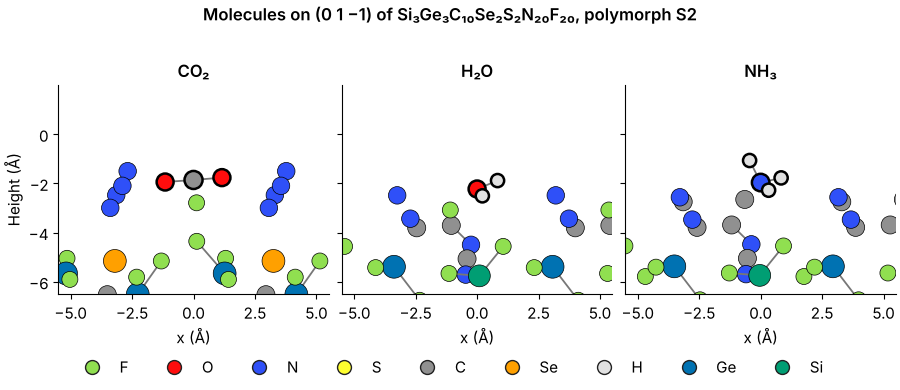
The geometries of the most strongly bound molecules in PET-MAD, seen along y, with a slice of the slab 7.2 Å deep. The molecule's atoms have heavy outlines and are drawn in front, and heights are from the face's outermost atom, which can lie outside the slice.

## Limits

These are static energies at 0 K for one molecule in each cell, with no zero-point energy or entropy. No barrier to splitting was calculated, and a search from random starts can miss the lowest site. Molecules with a spin, such as O₂, were left out, as PET-MAD has none. CO₂ was only started straight, and its lowest try stayed nearly so. Bent and bonded to the face, it might bind far more strongly. No try has a value in DFT, so these have no error bar.

## Warnings and later runs

These are from the report's output for this calculation, and apply here too.

PET-MAD usually overbinds CO₂. On other faces, DFT bound it more weakly in 95% of 257 checks, by a median of 0.15 eV, or 28%.
